# Thermal expansion and heat capacity: Ba5VSe4N2, polymorph S1

The nominal charges in Ba5VSe4N2 are Ba +2, V +4, Se -2 and N -3.

The phonons here are calculated in the learned interatomic potential that was used for the structure search.

A harmonic crystal doesn't expand. A real one does because its frequencies change with strain, so that straining it can lower the phonons' free energy at the cost of some elastic energy. Two routes are taken. The first expands to first order about the static structure, which gives every direction. The second finds the least of the free energy over several volumes, which also gives the bulk modulus against temperature, but it keeps the static shape of the cell at each volume. Neither includes the change of frequency that the phonons' own amplitudes bring.

## Polymorph S1

The structure (P2_1, 24 atoms) was taken from DFT and relaxed again in the learned potential, since phonons need a structure at rest in the forces that are used. Its volume went from 29.622 to 29.228 Å³ per atom, a change of −1.3%, and the furthest that an atom moved within the cell was 0.047 Å. The conventional cell is then a = 6.620, b = 6.396 and c = 16.590 Å, with α = 90.0°, β = 93.1° and γ = 90.0°.

The force constants come from moving each of the 24 atoms of the primitive cell by ±0.02 Å along three axes, in a supercell of 1392 atoms whose shortest repeat is 37.3 Å. On a mesh of 12×12×4 wave vectors, which avoids Γ, the frequencies reach 24.74 THz and average 4.92 THz. The lowest is 0.27 THz, so none is imaginary.

The mesh's modes are spread as follows, per atom of the crystal. Each mode is divided among the elements by their shares of its kinetic energy.

| Frequency (THz) | All | N | V | Se | Ba |
| --- | --- | --- | --- | --- | --- |
| 0.00 to 0.82 | 0.0200 | 0.0007 | 0.0014 | 0.0049 | 0.0129 |
| 0.82 to 1.65 | 0.2237 | 0.0052 | 0.0052 | 0.0588 | 0.1545 |
| 1.65 to 2.47 | 0.6360 | 0.0080 | 0.0084 | 0.1525 | 0.4671 |
| 2.47 to 3.30 | 0.4883 | 0.0093 | 0.0111 | 0.1682 | 0.2996 |
| 3.30 to 4.12 | 0.4724 | 0.0110 | 0.0130 | 0.2746 | 0.1738 |
| 4.12 to 4.95 | 0.4146 | 0.0163 | 0.0148 | 0.2781 | 0.1055 |
| 4.95 to 5.77 | 0.0784 | 0.0181 | 0.0057 | 0.0333 | 0.0214 |
| 5.77 to 6.60 | 0.0992 | 0.0381 | 0.0350 | 0.0187 | 0.0074 |
| 6.60 to 7.42 | 0.1185 | 0.0726 | 0.0334 | 0.0075 | 0.0050 |
| 7.42 to 8.25 | 0.0667 | 0.0494 | 0.0136 | 0.0022 | 0.0015 |
| 8.25 to 9.07 | 0.0142 | 0.0087 | 0.0052 | 0.0001 | 0.0002 |
| 9.07 to 9.90 | 0.0116 | 0.0080 | 0.0034 | 0.0000 | 0.0001 |
| 9.90 to 10.72 | 0.0509 | 0.0283 | 0.0217 | 0.0004 | 0.0004 |
| 10.72 to 11.55 | 0.0417 | 0.0310 | 0.0103 | 0.0001 | 0.0002 |
| 11.55 to 12.37 | 0.0428 | 0.0330 | 0.0096 | 0.0001 | 0.0001 |
| 12.37 to 13.19 | 0.0544 | 0.0264 | 0.0277 | 0.0001 | 0.0002 |
| 14.02 to 14.84 | 0.0208 | 0.0190 | 0.0016 | 0.0001 | 0.0000 |
| 14.84 to 15.67 | 0.0208 | 0.0182 | 0.0025 | 0.0001 | 0.0000 |
| 15.67 to 16.49 | 0.0208 | 0.0175 | 0.0033 | 0.0000 | 0.0000 |
| 16.49 to 17.32 | 0.0208 | 0.0172 | 0.0036 | 0.0000 | 0.0000 |
| 23.09 to 23.92 | 0.0041 | 0.0031 | 0.0009 | 0.0000 | 0.0000 |
| 23.92 to 24.74 | 0.0793 | 0.0608 | 0.0184 | 0.0000 | 0.0001 |

### Heat capacity and entropy

With x = hν/kT, a mode adds k·x²eˣ/(eˣ − 1)² to the heat capacity, k[x/(eˣ − 1) − ln(1 − e⁻ˣ)] to the entropy, and hν/2 + kT ln(1 − e⁻ˣ) to the free energy. These are averaged over the mesh, and given per atom. The mean square frequency is 44.91 THz², which corresponds to a Debye temperature of (h/k)·√(5⟨ν²⟩/3) = 415 K.

| T (K) | Free energy (meV) | Energy (meV) | Entropy (k) | Cv (k) | Cv (J/(g K)) |
| --- | --- | --- | --- | --- | --- |
| 0 | 30.49 | 30.49 | 0.0000 | 0.0000 | 0.0000 |
| 30 | 30.31 | 30.98 | 0.2607 | 0.6186 | 0.0571 |
| 40 | 29.99 | 31.67 | 0.4878 | 0.9705 | 0.0895 |
| 50 | 29.46 | 32.64 | 0.7376 | 1.2695 | 0.1171 |
| 75 | 27.20 | 35.98 | 1.3599 | 1.7883 | 0.1650 |
| 100 | 23.65 | 40.20 | 1.9202 | 2.0970 | 0.1935 |
| 125 | 18.97 | 44.94 | 2.4110 | 2.2958 | 0.2118 |
| 150 | 13.30 | 50.04 | 2.8424 | 2.4332 | 0.2245 |
| 200 | −0.57 | 60.94 | 3.5688 | 2.6087 | 0.2407 |
| 250 | −17.26 | 72.43 | 4.1631 | 2.7142 | 0.2504 |
| 300 | −36.31 | 84.28 | 4.6645 | 2.7831 | 0.2568 |
| 350 | −57.36 | 96.38 | 5.0973 | 2.8305 | 0.2611 |
| 400 | −80.16 | 108.65 | 5.4776 | 2.8644 | 0.2643 |
| 450 | −104.50 | 121.05 | 5.8165 | 2.8893 | 0.2666 |
| 500 | −130.23 | 133.54 | 6.1219 | 2.9081 | 0.2683 |
| 600 | −185.35 | 158.72 | 6.6546 | 2.9340 | 0.2707 |
| 700 | −244.70 | 184.08 | 7.1082 | 2.9505 | 0.2722 |
| 800 | −307.69 | 209.56 | 7.5029 | 2.9615 | 0.2732 |
| 900 | −373.88 | 235.11 | 7.8522 | 2.9693 | 0.2739 |
| 1000 | −442.91 | 260.72 | 8.1654 | 2.9750 | 0.2745 |

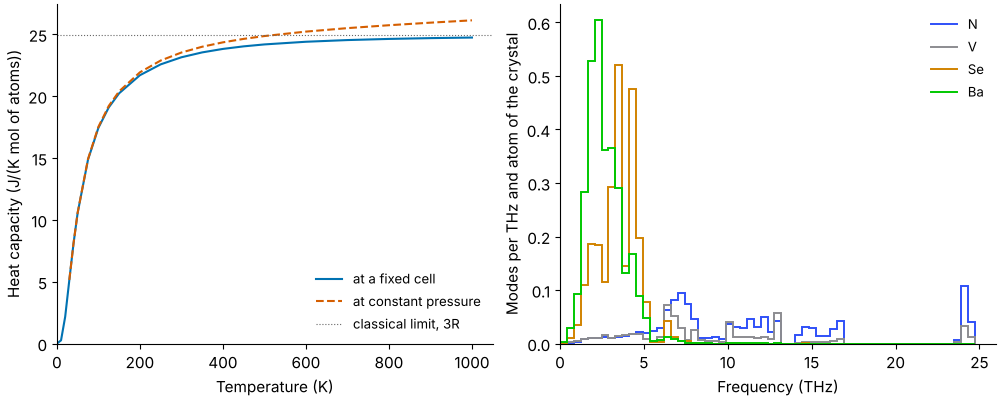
The lattice's heat capacity in S1 (left), and the density of the phonons from which it comes, divided among the elements by their shares of each mode's kinetic energy (right).

### Stiffness

The cell was strained by ±0.6% in each of the six Voigt directions, with shears as engineering strains, and its atoms were relaxed each time. x, y and z are the Cartesian axes in which the conventional cell's unit vectors are a = (1.000, 0.000, −0.003), b = (0.000, 1.000, 0.000), c = (−0.051, 0.000, 0.999). Stresses are in GPa, and positive in tension.

| Strain | xx | yy | zz | yz | xz | xy | Energy (meV/atom) | Largest shift (Å) |
| --- | --- | --- | --- | --- | --- | --- | --- | --- |
| +xx | 0.501 | 0.088 | 0.146 | 0.000 | 0.005 | 0.000 | 0.280 | 0.014 |
| −xx | −0.535 | −0.091 | −0.150 | 0.000 | −0.003 | 0.000 | 0.292 | 0.014 |
| +yy | 0.090 | 0.706 | 0.104 | 0.000 | 0.020 | 0.000 | 0.389 | 0.023 |
| −yy | −0.089 | −0.740 | −0.104 | 0.000 | −0.022 | 0.000 | 0.402 | 0.028 |
| +zz | 0.144 | 0.103 | 0.529 | 0.000 | 0.018 | 0.000 | 0.293 | 0.011 |
| −zz | −0.152 | −0.106 | −0.568 | 0.000 | −0.019 | 0.000 | 0.310 | 0.011 |
| +yz | 0.001 | 0.000 | 0.000 | 0.113 | 0.000 | 0.017 | 0.064 | 0.009 |
| −yz | 0.001 | 0.000 | 0.000 | −0.113 | 0.000 | −0.017 | 0.064 | 0.009 |
| +xz | 0.004 | 0.022 | 0.018 | 0.000 | 0.103 | 0.000 | 0.059 | 0.008 |
| −xz | −0.004 | −0.020 | −0.018 | 0.000 | −0.103 | 0.000 | 0.059 | 0.008 |
| +xy | 0.000 | 0.000 | 0.000 | 0.017 | 0.000 | 0.112 | 0.064 | 0.008 |
| −xy | 0.000 | 0.000 | 0.000 | −0.017 | 0.000 | −0.112 | 0.064 | 0.008 |

Each column of the stiffness is the difference between two such stresses over 0.012. So C₁₁ = (0.501 − (−0.535))/0.012 = 86.3 GPa. Making the matrix symmetric and giving it the relaxed structure's symmetry changes no entry by more than 0.1 GPa.

| C (GPa) | xx | yy | zz | yz | xz | xy |
| --- | --- | --- | --- | --- | --- | --- |
| xx | 86.3 | 14.9 | 24.6 | 0.0 | 0.7 | 0.0 |
| yy | 14.9 | 120.5 | 17.4 | 0.0 | 3.5 | 0.0 |
| zz | 24.6 | 17.4 | 91.5 | 0.0 | 3.0 | 0.0 |
| yz | 0.0 | 0.0 | 0.0 | 18.8 | 0.0 | 2.9 |
| xz | 0.7 | 3.5 | 3.0 | 0.0 | 17.2 | 0.0 |
| xy | 0.0 | 0.0 | 0.0 | 2.9 | 0.0 | 18.7 |

Its least eigenvalue is 15.9 GPa, so it resists every strain. Its inverse is the compliance S, and one over the sum of S's upper left nine entries is the static bulk modulus under even pressure, 45.0 GPa.

### Grüneisen parameters

The force constants were calculated again in each of the twelve strained cells. A mode with eigenvector e and angular frequency ω then has γᵢ = −⟨e|∂D/∂εᵢ|e⟩/(2ω²) = −∂ln ω/∂εᵢ, where D is the dynamical matrix, and its volume parameter is the mean of γ along x, y and z. The optical modes at Γ are these. Each tensor is given the relaxed structure's symmetry, since a supercell can have less. Modes within 0.005 THz share their mean. No separate long-range electric term is added to the phonons, so the splitting of longitudinal from transverse optical modes is missing at Γ and rough near it.

| Mode | THz | Mostly | γ xx | γ yy | γ zz | γ volume |
| --- | --- | --- | --- | --- | --- | --- |
| 4 | 0.86 | Ba 77% | 7.71 | −18.34 | 4.02 | −2.20 |
| 5 | 0.96 | Ba 63% | 0.28 | −1.71 | −1.29 | −0.91 |
| 6 | 1.04 | Ba 62% | 0.01 | −1.69 | 0.07 | −0.54 |
| 7 | 1.11 | Ba 65% | −0.87 | 0.27 | −0.70 | −0.43 |
| 8 | 1.12 | Ba 62% | 2.68 | −6.78 | 1.62 | −0.83 |
| 9 | 1.47 | Ba 56% | −1.65 | −1.97 | 2.19 | −0.48 |
| 10 | 1.49 | Ba 63% | 0.55 | −1.51 | −1.39 | −0.78 |
| 11 | 1.62 | Ba 63% | −1.30 | 0.45 | −0.92 | −0.59 |
| 12 | 1.70 | Ba 63% | 0.48 | −1.53 | −0.38 | −0.48 |
| 13 | 1.73 | Ba 80% | 0.59 | −2.00 | 1.62 | 0.07 |
| 14 | 1.81 | Ba 70% | −0.13 | 0.61 | 0.21 | 0.23 |
| 15 | 1.82 | Ba 67% | 0.19 | −1.47 | 0.84 | −0.15 |
| 16 | 1.97 | Se 53% | −0.24 | −1.54 | 4.56 | 0.93 |
| 17 | 2.06 | Ba 65% | 0.90 | −1.51 | 4.77 | 1.39 |
| 18 | 2.08 | Ba 70% | 0.69 | −0.90 | 5.45 | 1.75 |
| 19 | 2.10 | Ba 47% | 3.85 | −5.42 | 3.78 | 0.74 |
| 20 | 2.11 | Ba 72% | 1.16 | −2.01 | 2.02 | 0.39 |
| 21 | 2.24 | Ba 71% | 1.04 | −0.23 | 4.96 | 1.92 |
| 22 | 2.27 | Ba 62% | 0.59 | −1.18 | 4.07 | 1.16 |
| 23 | 2.36 | Ba 80% | 0.97 | −0.18 | 0.88 | 0.56 |
| 24 | 2.43 | Ba 84% | 0.45 | −0.55 | 3.42 | 1.11 |
| 25 | 2.48 | Ba 44% | 1.26 | −1.30 | 0.93 | 0.30 |
| 26 | 2.62 | Ba 69% | 0.77 | 0.13 | 2.65 | 1.18 |
| 27 | 2.64 | Ba 75% | 0.58 | −0.49 | 0.42 | 0.17 |
| 28 | 2.64 | Ba 66% | 0.58 | −0.49 | 0.42 | 0.17 |
| 29 | 2.70 | Ba 78% | 1.05 | −0.70 | 4.24 | 1.53 |
| 30 | 2.84 | Ba 72% | 1.83 | −0.01 | 4.10 | 1.97 |
| 31 | 2.86 | Ba 81% | 0.93 | −0.02 | 4.14 | 1.69 |
| 32 | 2.94 | Ba 87% | 2.28 | −0.24 | 2.10 | 1.38 |
| 33 | 3.20 | Se 61% | 8.18 | −1.08 | −0.74 | 2.12 |
| 34 | 3.21 | Se 74% | 1.29 | −0.35 | 5.53 | 2.16 |
| 35 | 3.24 | Se 57% | 7.46 | −0.86 | 0.09 | 2.23 |
| 36 | 3.27 | Se 66% | 8.25 | −1.28 | 0.09 | 2.35 |
| 37 | 3.42 | Se 61% | 3.15 | 0.29 | 3.35 | 2.26 |
| 38 | 3.48 | Se 63% | 7.13 | −0.06 | −0.16 | 2.30 |
| 39 | 3.52 | Se 65% | 4.95 | 0.06 | 1.51 | 2.18 |
| 40 | 3.58 | Se 69% | 6.50 | 0.00 | 0.44 | 2.31 |
| 41 | 3.65 | Se 74% | 3.02 | −0.05 | 3.13 | 2.03 |
| 42 | 3.69 | Ba 69% | 0.78 | 0.33 | 2.90 | 1.33 |
| 43 | 3.82 | Se 64% | 0.72 | −0.33 | 4.54 | 1.64 |
| 44 | 3.88 | Se 50% | 1.40 | −0.28 | 3.13 | 1.42 |
| 45 | 4.18 | Se 61% | −0.67 | 6.38 | −0.14 | 1.86 |
| 46 | 4.19 | Se 61% | −0.61 | 6.26 | −0.02 | 1.88 |
| 47 | 4.27 | Se 62% | 0.02 | 6.22 | −0.28 | 1.99 |
| 48 | 4.29 | Se 62% | −0.16 | 6.28 | −0.08 | 2.01 |
| 49 | 4.32 | Se 65% | −0.27 | 6.19 | −0.07 | 1.95 |
| 50 | 4.34 | Se 71% | 2.82 | 0.57 | 1.12 | 1.50 |
| 51 | 4.43 | Se 68% | 0.03 | 5.98 | −0.06 | 1.98 |
| 52 | 4.60 | Se 62% | −0.12 | 5.59 | −0.15 | 1.77 |
| 53 | 4.67 | Se 73% | 0.15 | 1.05 | 3.67 | 1.62 |
| 54 | 4.68 | Se 70% | −0.12 | 4.32 | 0.79 | 1.67 |
| 55 | 5.10 | Se 65% | 0.28 | −0.22 | 3.60 | 1.22 |
| 56 | 5.68 | N 84% | 1.41 | −2.42 | 0.11 | −0.30 |
| 57 | 5.95 | V 40% | 0.28 | 0.10 | 1.41 | 0.60 |
| 58 | 6.05 | N 75% | 0.69 | −1.93 | 1.86 | 0.21 |
| 59 | 6.24 | V 40% | 1.68 | 0.64 | 2.67 | 1.66 |
| 60 | 6.89 | N 85% | 4.61 | −3.51 | 1.74 | 0.95 |
| 61 | 6.98 | V 41% | 0.62 | 0.04 | 2.52 | 1.06 |
| 62 | 7.79 | N 92% | 0.07 | 0.02 | 1.54 | 0.54 |
| 63 | 8.42 | N 51% | 0.38 | −0.33 | 0.43 | 0.16 |
| 64 | 9.95 | V 66% | 0.06 | 1.25 | 0.72 | 0.68 |
| 65 | 10.56 | N 80% | 0.56 | 2.15 | 0.54 | 1.08 |
| 66 | 11.31 | N 92% | 0.58 | −0.25 | 0.53 | 0.29 |
| 67 | 12.22 | N 90% | 0.37 | 0.15 | 0.53 | 0.35 |
| 68 | 12.96 | V 83% | −0.29 | 1.45 | 0.03 | 0.40 |
| 69 | 14.33 | N 92% | 2.97 | 0.25 | 1.47 | 1.56 |
| 70 | 16.77 | N 82% | 2.06 | 0.64 | 0.06 | 0.92 |
| 71 | 24.27 | N 77% | 0.26 | 0.40 | 0.77 | 0.48 |
| 72 | 24.77 | N 78% | 0.24 | 0.26 | 0.78 | 0.43 |

Over the whole mesh, with the branches numbered by frequency at each wave vector:

| Branch | Range (THz) | Mean γ | Its standard deviation | Heat capacity at 300 K (k) | Mostly |
| --- | --- | --- | --- | --- | --- |
| 1 | 0.27 to 1.62 | 0.95 | 2.63 | 0.997 | Ba 68% |
| 2 | 0.31 to 1.64 | 0.41 | 0.80 | 0.997 | Ba 72% |
| 3 | 0.41 to 1.72 | 0.75 | 0.61 | 0.996 | Ba 71% |
| 4 | 0.73 to 1.74 | 0.68 | 0.75 | 0.995 | Ba 72% |
| 5 | 0.93 to 1.90 | 0.79 | 0.61 | 0.995 | Ba 72% |
| 6 | 1.01 to 1.96 | 0.76 | 0.61 | 0.994 | Ba 72% |
| 7 | 1.13 to 1.99 | 0.92 | 0.59 | 0.994 | Ba 72% |
| 8 | 1.24 to 2.02 | 0.93 | 0.66 | 0.993 | Ba 71% |
| 9 | 1.41 to 2.10 | 0.85 | 0.59 | 0.993 | Ba 69% |
| 10 | 1.50 to 2.11 | 0.98 | 0.60 | 0.993 | Ba 67% |
| 11 | 1.54 to 2.24 | 1.08 | 0.56 | 0.992 | Ba 71% |
| 12 | 1.59 to 2.25 | 1.08 | 0.59 | 0.992 | Ba 71% |
| 13 | 1.71 to 2.27 | 1.03 | 0.56 | 0.991 | Ba 72% |
| 14 | 1.78 to 2.31 | 1.13 | 0.53 | 0.991 | Ba 73% |
| 15 | 1.82 to 2.34 | 1.10 | 0.47 | 0.990 | Ba 72% |
| 16 | 1.86 to 2.37 | 1.14 | 0.48 | 0.990 | Ba 74% |
| 17 | 1.91 to 2.41 | 1.13 | 0.44 | 0.989 | Ba 76% |
| 18 | 1.97 to 2.44 | 1.17 | 0.41 | 0.989 | Ba 77% |
| 19 | 2.02 to 2.52 | 1.26 | 0.38 | 0.988 | Ba 76% |
| 20 | 2.15 to 2.54 | 1.24 | 0.38 | 0.988 | Ba 76% |
| 21 | 2.20 to 2.68 | 1.22 | 0.34 | 0.987 | Ba 77% |
| 22 | 2.29 to 2.71 | 1.14 | 0.33 | 0.987 | Ba 75% |
| 23 | 2.34 to 3.00 | 1.28 | 0.32 | 0.985 | Ba 68% |
| 24 | 2.41 to 3.04 | 1.34 | 0.32 | 0.985 | Ba 65% |
| 25 | 2.45 to 3.10 | 1.25 | 0.39 | 0.984 | Ba 63% |
| 26 | 2.55 to 3.13 | 1.21 | 0.37 | 0.983 | Ba 64% |
| 27 | 2.62 to 3.24 | 1.27 | 0.33 | 0.982 | Ba 64% |
| 28 | 2.65 to 3.26 | 1.30 | 0.39 | 0.981 | Ba 63% |
| 29 | 2.74 to 3.30 | 1.41 | 0.28 | 0.981 | Ba 63% |
| 30 | 2.81 to 3.32 | 1.48 | 0.30 | 0.980 | Ba 61% |
| 31 | 2.86 to 3.33 | 1.58 | 0.26 | 0.979 | Ba 51% |
| 32 | 2.94 to 3.35 | 1.61 | 0.25 | 0.979 | Se 48% |
| 33 | 3.08 to 3.39 | 1.80 | 0.24 | 0.978 | Se 60% |
| 34 | 3.15 to 3.41 | 1.80 | 0.26 | 0.977 | Se 57% |
| 35 | 3.25 to 3.51 | 1.88 | 0.21 | 0.976 | Se 65% |
| 36 | 3.28 to 3.52 | 1.90 | 0.21 | 0.976 | Se 65% |
| 37 | 3.39 to 3.60 | 1.79 | 0.20 | 0.975 | Se 65% |
| 38 | 3.45 to 3.62 | 1.81 | 0.24 | 0.974 | Se 61% |
| 39 | 3.51 to 3.73 | 1.79 | 0.27 | 0.973 | Se 61% |
| 40 | 3.54 to 3.75 | 1.77 | 0.28 | 0.972 | Se 58% |
| 41 | 3.57 to 3.86 | 1.75 | 0.24 | 0.972 | Se 55% |
| 42 | 3.63 to 3.92 | 1.70 | 0.23 | 0.971 | Se 51% |
| 43 | 3.68 to 4.06 | 1.63 | 0.19 | 0.970 | Se 47% |
| 44 | 3.75 to 4.11 | 1.37 | 0.27 | 0.968 | Se 45% |
| 45 | 4.08 to 4.30 | 1.53 | 0.25 | 0.963 | Se 67% |
| 46 | 4.11 to 4.32 | 1.64 | 0.21 | 0.963 | Se 72% |
| 47 | 4.18 to 4.39 | 1.57 | 0.29 | 0.962 | Se 71% |
| 48 | 4.24 to 4.42 | 1.57 | 0.28 | 0.961 | Se 71% |
| 49 | 4.30 to 4.47 | 1.52 | 0.29 | 0.960 | Se 70% |
| 50 | 4.34 to 4.54 | 1.46 | 0.25 | 0.959 | Se 71% |
| 51 | 4.37 to 4.60 | 1.44 | 0.21 | 0.958 | Se 68% |
| 52 | 4.41 to 4.69 | 1.37 | 0.20 | 0.956 | Se 68% |
| 53 | 4.58 to 4.84 | 1.16 | 0.37 | 0.954 | Se 57% |
| 54 | 4.60 to 4.91 | 1.13 | 0.33 | 0.952 | Se 58% |
| 55 | 4.90 to 5.23 | 1.12 | 0.24 | 0.948 | Se 52% |
| 56 | 4.97 to 5.64 | 0.63 | 0.52 | 0.942 | Se 35% |
| 57 | 6.03 to 6.51 | 1.08 | 0.53 | 0.920 | N 40% |
| 58 | 6.06 to 6.67 | 0.94 | 0.37 | 0.917 | N 40% |
| 59 | 6.25 to 7.09 | 0.74 | 0.42 | 0.910 | N 45% |
| 60 | 6.67 to 7.10 | 0.77 | 0.28 | 0.905 | N 49% |
| 61 | 6.91 to 7.57 | 0.59 | 0.28 | 0.898 | N 74% |
| 62 | 7.24 to 7.83 | 0.47 | 0.17 | 0.888 | N 84% |
| 63 | 7.78 to 8.38 | 0.26 | 0.13 | 0.872 | N 62% |
| 64 | 8.71 to 10.09 | 0.67 | 0.08 | 0.823 | N 54% |
| 65 | 10.18 to 10.94 | 0.83 | 0.11 | 0.792 | N 68% |
| 66 | 11.08 to 11.82 | 0.44 | 0.14 | 0.761 | N 75% |
| 67 | 11.86 to 12.71 | 0.36 | 0.03 | 0.733 | N 76% |
| 68 | 12.85 to 13.11 | 0.39 | 0.02 | 0.705 | V 57% |
| 69 | 14.35 to 15.60 | 1.41 | 0.16 | 0.637 | N 89% |
| 70 | 15.93 to 16.78 | 0.96 | 0.06 | 0.579 | N 83% |
| 71 | 23.89 to 24.38 | 0.46 | 0.00 | 0.330 | N 77% |
| 72 | 24.04 to 24.74 | 0.45 | 0.01 | 0.323 | N 77% |

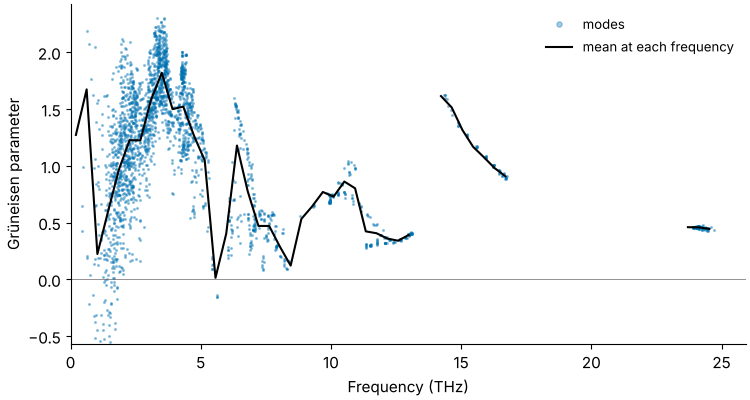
The volume Grüneisen parameters of 2,500 modes of S1 picked at random from the mesh, of which 11 lie outside the plot. A positive one softens as the crystal swells. Modes with a negative one hold 2.7% of the heat capacity at 300 K.

### Expansion to first order

Warming at a fixed cell builds up a thermal pressure, positive in compression, whose slope with temperature is Σ c·γᵢ/V over the modes, where c is a mode's heat capacity. Letting the cell yield turns that into α = S·Σ c·γ/V. At 300 K, Cv = 2.7831 k per atom and V = 29.228 Å³ per atom, so Cv/V = 1.3147 MPa/K.

| Direction | γ, weighted by heat capacity | Thermal pressure's slope (MPa/K) | α (10⁻⁶/K) |
| --- | --- | --- | --- |
| xx | 1.530 | 2.011 | 18.29 |
| yy | 0.485 | 0.638 | 0.73 |
| zz | 1.540 | 2.025 | 17.31 |
| yz | 0.000 | 0.000 | 0.00 |
| xz | −0.041 | −0.054 | −7.08 |
| xy | 0.000 | 0.000 | 0.00 |

The first three add up to a volume coefficient of 36.3×10⁻⁶/K, and the shears are engineering strains. The tensor's principal values are 0.7, 14.2, 21.4×10⁻⁶/K. Zero-point motion alone swells the static cell by 0.38% in volume. The heat capacity at constant pressure adds T·V·α·C·α, which is 0.0462 k per atom at 300 K.

| T (K) | γ = αBV/Cv | α along a (10⁻⁶/K) | along b | along c | α volume | Volume over the static one (%) | Cp (J/(K mol of atoms)) |
| --- | --- | --- | --- | --- | --- | --- | --- |
| 30 | 1.187 | 4.94 | −2.42 | 5.25 | 7.70 | 0.388 | 5.146 |
| 40 | 1.255 | 7.57 | −2.42 | 7.73 | 12.77 | 0.398 | 8.078 |
| 50 | 1.288 | 9.72 | −2.07 | 9.64 | 17.15 | 0.413 | 10.573 |
| 75 | 1.308 | 13.12 | −1.10 | 12.74 | 24.54 | 0.466 | 14.917 |
| 100 | 1.302 | 14.89 | −0.46 | 14.49 | 28.63 | 0.533 | 17.519 |
| 125 | 1.291 | 15.94 | −0.08 | 15.54 | 31.08 | 0.608 | 19.209 |
| 150 | 1.281 | 16.63 | 0.17 | 16.21 | 32.68 | 0.688 | 20.389 |
| 200 | 1.264 | 17.49 | 0.47 | 16.99 | 34.59 | 0.856 | 21.924 |
| 250 | 1.253 | 17.99 | 0.63 | 17.42 | 35.66 | 1.032 | 22.877 |
| 300 | 1.245 | 18.31 | 0.73 | 17.67 | 36.33 | 1.212 | 23.524 |
| 350 | 1.239 | 18.52 | 0.80 | 17.84 | 36.77 | 1.395 | 23.992 |
| 400 | 1.234 | 18.67 | 0.84 | 17.96 | 37.08 | 1.580 | 24.347 |
| 450 | 1.231 | 18.77 | 0.87 | 18.05 | 37.30 | 1.766 | 24.627 |
| 500 | 1.228 | 18.85 | 0.89 | 18.11 | 37.46 | 1.953 | 24.856 |
| 600 | 1.225 | 18.96 | 0.93 | 18.20 | 37.68 | 2.328 | 25.216 |
| 700 | 1.222 | 19.02 | 0.94 | 18.26 | 37.82 | 2.706 | 25.496 |
| 800 | 1.221 | 19.06 | 0.96 | 18.29 | 37.92 | 3.085 | 25.731 |
| 900 | 1.220 | 19.10 | 0.97 | 18.32 | 37.98 | 3.464 | 25.937 |
| 1000 | 1.219 | 19.12 | 0.97 | 18.34 | 38.03 | 3.844 | 26.126 |

Under 30 K the mesh is too coarse for the few modes that count.

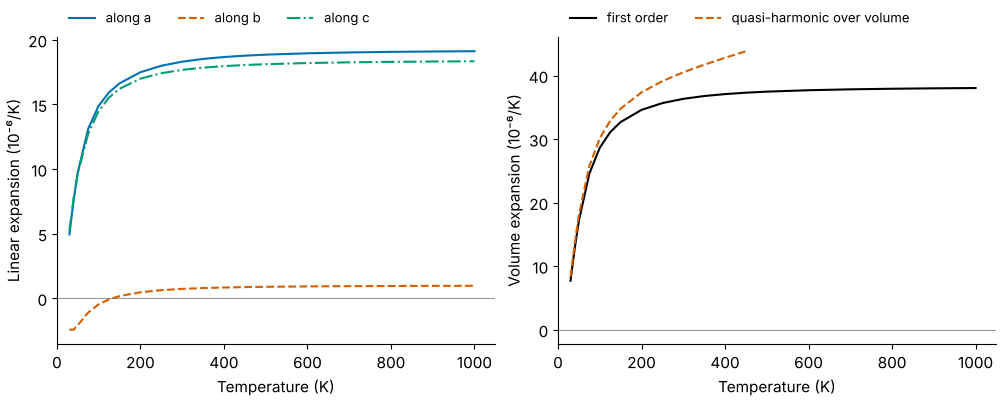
The coefficients of thermal expansion of S1, along the conventional cell's axes to first order (left) and of its volume (right). The quasi-harmonic curve ends where its least free energy leaves the volumes in the fit, or at 1,000 K.

### The quasi-harmonic approximation over volume

At each of these volumes the cell's shape and the atoms were relaxed in the static potential, and the phonons were calculated again. Energies are in meV per atom, the static one being measured from the static minimum.

| Change (%) | Volume (Å³/atom) | Static energy | Static pressure (GPa) | Lowest mode (THz) | Mean (THz) | Phonons' free energy at 0 K | 300 K | 600 K | 900 K | In the fit |
| --- | --- | --- | --- | --- | --- | --- | --- | --- | --- | --- |
| −3.5 | 28.205 | 5.36 | 1.734 | 0.28 | 5.094 | 31.60 | −32.91 | −178.83 | −364.18 | yes |
| −2.0 | 28.644 | 1.70 | 0.951 | 0.27 | 5.017 | 31.12 | −34.34 | −181.57 | −368.26 | yes |
| −1.0 | 28.936 | 0.42 | 0.463 | 0.27 | 4.966 | 30.81 | −35.31 | −183.43 | −371.03 | yes |
| 0.0 | 29.228 | 0.00 | 0.000 | 0.26 | 4.915 | 30.49 | −36.31 | −185.34 | −373.87 | yes |
| 1.0 | 29.520 | 0.40 | −0.438 | 0.26 | 4.865 | 30.18 | −37.31 | −187.27 | −376.73 | yes |
| 2.0 | 29.813 | 1.59 | −0.853 | 0.14 | 4.815 | 29.87 | −38.34 | −189.26 | −379.69 | yes |
| 3.5 | 30.251 | 4.73 | −1.435 | 0.46i | 4.739 | 29.40 | −39.70 | −191.78 | −383.37 | no |
| 5.0 | 30.690 | 9.39 | −1.966 | 0.77i | 4.661 | 28.92 | −41.26 | −194.74 | −387.75 | no |
| 7.0 | 31.274 | 17.75 | −2.595 | 1.06i | 4.565 | 28.33 | −43.42 | −198.91 | −393.93 | no |
| 9.5 | 32.005 | 31.17 | −3.273 | 0.22 | 4.495 | 27.88 | −45.75 | −203.65 | −401.16 | no |

Modes that are imaginary or under 0.1 THz are left out of the sums, and take their entropy with them. So the fit uses the longest run of volumes round the static one in which a real lowest mode keeps a third of its frequency, the share that is left out changes by under 0.05%, the cell relaxed, and the results lie on smooth curves.

The static energy is fitted by a third-order Birch–Murnaghan curve, which gives the calculated pressures within 0.01 GPa, and the phonons' free energy by a parabola, which misses it at 300 K by at most 0.006 meV per atom. Their sum F is least at the equilibrium volume. There B = V·∂²F/∂V², α = (∂s/∂V)/B with s the entropy, and Cp = Cv + T·V·B·α².

| T (K) | Volume (Å³/atom) | B (GPa) | α volume (10⁻⁶/K) | The same to first order | Cp (J/(K mol of atoms)) |
| --- | --- | --- | --- | --- | --- |
| 0 | 29.3405 | 44.4 | 0.0 | 0.0 | 0.000 |
| 50 | 29.3505 | 44.2 | 18.0 | 17.1 | 10.632 |
| 75 | 29.3670 | 44.0 | 25.7 | 24.5 | 14.967 |
| 100 | 29.3875 | 43.7 | 30.1 | 28.6 | 17.558 |
| 125 | 29.4108 | 43.5 | 32.9 | 31.1 | 19.240 |
| 150 | 29.4357 | 43.2 | 34.8 | 32.7 | 20.413 |
| 200 | 29.4892 | 42.7 | 37.4 | 34.6 | 21.940 |
| 250 | 29.5455 | 42.2 | 39.1 | 35.7 | 22.890 |
| 300 | 29.6045 | 41.6 | 40.5 | 36.3 | 23.538 |
| 350 | 29.6652 | 41.1 | 41.7 | 36.8 | 24.011 |
| 400 | 29.7283 | 40.5 | 42.8 | 37.1 | 24.374 |
| 450 | 29.7926 | 39.9 | 43.8 | 37.3 | 24.668 |

By 500 K the least free energy has left the volumes in the fit, and no value is given.

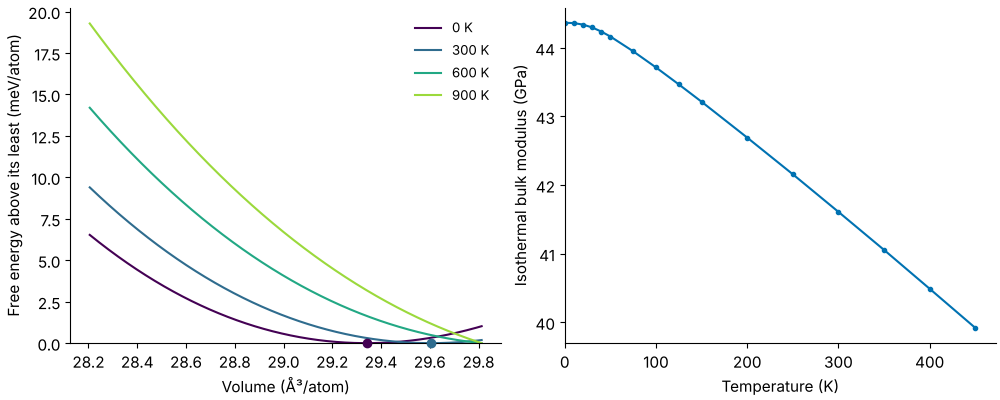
The fitted quasi-harmonic free energy of S1 against volume, each curve measured from its own lowest value, with a dot on each minimum that lies inside the range (left). The bulk modulus is the curvature at the minimum (right).

### Error bars

The first-order calculation was repeated with a supercell of 624 atoms, a mesh of 10×8×4 and strains of ±1.0%. Its lowest mode is 0.30 THz. At 300 K the two runs give the following.

| Run | α along a (10⁻⁶/K) | along b | along c | α volume | γ = αBV/Cv | Static B (GPa) | Cp (J/(K mol of atoms)) | Entropy (J/(K mol of atoms)) |
| --- | --- | --- | --- | --- | --- | --- | --- | --- |
| Main | 18.31 | 0.73 | 17.67 | 36.33 | 1.24 | 45.04 | 23.52 | 38.78 |
| Repeated | 18.31 | 1.06 | 17.65 | 36.65 | 1.26 | 45.07 | 23.53 | 38.78 |

The fit over volume was repeated without an outer volume.

| Fit | B (GPa) | α volume (10⁻⁶/K) |
| --- | --- | --- |
| All volumes | 41.61 | 40.50 |
| Without the smallest | 41.46 | 40.74 |

The potential was tested against r²SCAN+rVV10 (with parallel spins, and U = 1.80 eV on V, from the calculation of U) in a cell of 24 atoms of S1, at rest and with every atom moved at random by about 0.06 Å along each axis, one way and then the opposite way. The part of the forces that changes sign is harmonic, and the part that keeps its sign is anharmonic.

| Part | DFT's rms force (eV/Å) | The potential's over DFT's, by least squares | Rms miss |
| --- | --- | --- | --- |
| Harmonic | 0.9802 | 0.99 | 4% |
| Anharmonic | 0.2796 | 1.00 | 4% |

Scaling each set of constants to match DFT gives a further row. The expansion goes as the cubic constants over the square of the harmonic ones, γ as their plain ratio, B as the harmonic ones, and the entropy as −1.5R times their logarithm.

| Value | Source | Arithmetic | Change |
| --- | --- | --- | --- |
| Volume expansion, first order (10⁻⁶/K) | supercell, mesh and strain | 36.65 − 36.33 | 0.32 |
| Volume expansion, first order (10⁻⁶/K) | the two theories | 40.50 − 36.33 | 4.17 |
| Volume expansion, first order (10⁻⁶/K) | the potential against DFT | 36.33 × (0.99²/1.00 − 1) | −0.72 |
| Volume expansion, quasi-harmonic over volume (10⁻⁶/K) | the two theories | 36.33 − 40.50 | −4.17 |
| Volume expansion, quasi-harmonic over volume (10⁻⁶/K) | the fit's range | 40.74 − 40.50 | 0.24 |
| Volume expansion, quasi-harmonic over volume (10⁻⁶/K) | the potential against DFT | 40.50 × (0.99²/1.00 − 1) | −0.81 |
| Grüneisen parameter, αBV/Cv | supercell, mesh and strain | 1.26 − 1.24 | 0.02 |
| Grüneisen parameter, αBV/Cv | the two theories | 4.17 × 0.0343, which is BV/Cv in 10⁶ K | 0.14 |
| Grüneisen parameter, αBV/Cv | the potential against DFT | 1.24 × (0.99/1.00 − 1) | −0.01 |
| Cp (J/(K mol of atoms)) | supercell, mesh and strain | 23.53 − 23.52 | 0.01 |
| Cp (J/(K mol of atoms)) | the expansion's bar | 2 × 4.24/36.33 × 0.38, which is Cp − Cv | 0.09 |
| Vibrational entropy (J/(K mol of atoms)) | supercell, mesh and strain | 38.78 − 38.78 | 0.00 |
| Vibrational entropy (J/(K mol of atoms)) | the potential against DFT | 1.5R × ln 0.99 | −0.13 |
| Static bulk modulus (GPa) | supercell, mesh and strain | 45.07 − 45.04 | 0.03 |
| Static bulk modulus (GPa) | the potential against DFT | 45.04 × (1/0.99 − 1) | 0.45 |
| Bulk modulus, quasi-harmonic over volume (GPa) | the fit's range | 41.46 − 41.61 | −0.15 |
| Bulk modulus, quasi-harmonic over volume (GPa) | the potential against DFT | 41.61 × (1/0.99 − 1) | 0.42 |

A value's bar is the root of the sum of the squares of its changes, and at least one in the last place that is printed.

## The polymorph's values

| At 300 K | Value | Error bar | The bar covers |
| --- | --- | --- | --- |
| Volume expansion, first order (10⁻⁶/K) | 36.3 | ±4.2 | supercell, mesh and strain; the two theories; the potential against DFT |
| Volume expansion, quasi-harmonic over volume (10⁻⁶/K) | 40.5 | ±4.3 | the two theories; the fit's range; the potential against DFT |
| Grüneisen parameter, αBV/Cv | 1.24 | ±0.14 | supercell, mesh and strain; the two theories; the potential against DFT |
| Cp (J/(K mol of atoms)) | 23.52 | ±0.09 | supercell, mesh and strain; the expansion's bar |
| Vibrational entropy (J/(K mol of atoms)) | 38.78 | ±0.13 | supercell, mesh and strain; the potential against DFT |
| Static bulk modulus (GPa) | 45.0 | ±0.5 | supercell, mesh and strain; the potential against DFT |
| Bulk modulus, quasi-harmonic over volume (GPa) | 41.6 | ±0.4 | the fit's range; the potential against DFT |
| Cp (J/(g K)) | 0.261 | ±0.001 | supercell, mesh and strain; the expansion's bar |
| Debye temperature of the hot limit, from the mean square frequency (K) | 415 | not calculated | nothing |

The linear expansion of S1 at 300 K, to first order and in 10⁻⁶/K, is:

| Run | Along a | Along b | Along c | Least principal value | Middle | Greatest |
| --- | --- | --- | --- | --- | --- | --- |
| Main | 18.3 | 0.7 | 17.7 | 0.7 | 14.2 | 21.4 |
| Repeated with other settings | 18.3 | 1.1 | 17.6 | 1.1 | 14.4 | 21.2 |

As a test, six supercells were drawn from the harmonic phonons' own distribution of displacements, with zero-point motion. This is the rms force that the harmonic constants miss in them, as a share of the whole, at the first of 100, 300 and 600 K where it passes 40%. The test's supercell is smaller than the phonons', and has harmonic constants of its own. A large share need not shift an element's mean frequency much.

| T (K) | All atoms of S1 | N | V | Se | Ba |
| --- | --- | --- | --- | --- | --- |
| 600 | 38% | 41% | 42% | 31% | 34% |

No bar covers anharmonicity beyond the quasi-harmonic level or the functional's error. The test against DFT enters only as overall ratios of the forces in a fixed cell, and strains nothing, so the potential's error can be far over these bars, most of all in the bulk modulus. The potential has no spins, so magnetic order, its heat capacity and its coupling to the lattice are left out. For V in S1 42% of the rms force isn't harmonic at 600 K, so that element's motion is rough from there. No separate long-range electric term is added to the phonons, so the splitting of longitudinal from transverse optical modes is missing at Γ and rough near it. Values above room temperature assume that the phase survives.
